# Growing a film: the amorphous limit and substrates: Y12ZnSn4, polymorph F2

Y12ZnSn4 is treated as an alloy, with no charges.

Five copies of S1, of 102 atoms each, were melted in the learned potential at 2500 K, which is superheated and no melting point, and held there for 8 ps. Each liquid was relaxed as it stood, and also cooled from 1875 to 500 K at 43 K/ps and then relaxed.

To melt it, the crystal was expanded and heated in steps. The slowest element's mean square displacement in each step, as the median of the five, and then in each held liquid over its second half:
```
1200 K  0.31 Å²
1600 K  0.47 Å²
2000 K  1.34 Å²
2500 K  8.33 Å²
in the liquids: 10.2 10.7 7.8 13.0 14.6 Å²
```

Energies in meV/atom at 0 K. Strongest Bragg peak (S1 has 0.78; above 0.5 not counted as a glass).
```
melt  quench   E - E(S1)  V/V(S1)  Bragg peak
   1  at once     +121.8     1.02        0.12
   2  at once      +87.0     1.02        0.18
   3  at once     +121.1     1.03        0.18
   4  at once      +98.8     1.02        0.26
   5  at once      +97.7     1.02        0.25
   1  cooled       +88.9     1.01        0.14
   2  cooled       +76.6     1.02        0.15
   3  cooled       +83.8     1.02        0.13
   4  cooled       +90.9     1.02        0.18
   5  cooled       +79.5     1.02        0.29
at once: 5 glasses, lowest +87.0, mean +105.3, standard deviation 15.5
cooled: 5 glasses, lowest +76.6, mean +83.9, standard deviation 6.1
```

The samples are small and were cooled in picoseconds, so a real amorphous film would lie lower, and the limit is an upper bound. The standard deviation is between melts, and leaves out the error of the potential. Only lattices were compared, with nothing calculated of the interface or of reactions at it. Matches in large cells often arise by chance.

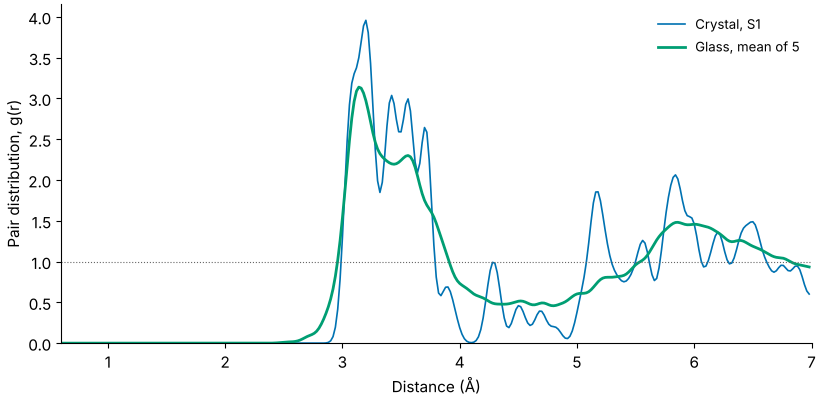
The pair distribution of all atoms in S1 and in the cooled glasses, broadened by 0.05 Å.

Each close polymorph's matches follow. Planes are indexed in the conventional cell on the first line, and a positive strain stretches the film.

```
F2: Cm, a b c 20.689 9.225 14.645, angles 90.0 134.8 90.0, from DFT, at this ordering's positions with shared sites taken as one
substrate  face        film plane  cells, film:substrate  area (Å²)  film's strains (%)
Al2O3      (0 1 -1 2)  (0 0 1)                       1:4       97.2  +2.97 -1.06
substrates that match: 1 of 29
```

```
F1: C2/m, a b c 14.139 9.760 8.081, angles 90.0 118.7 90.0, from DFT, at this ordering's positions with shared sites taken as one
substrate  face        film plane  cells, film:substrate  area (Å²)  film's strains (%)
Al2O3      (0 0 0 1)   (1 0 0)                       1:4       78.1  +1.79 -2.67
substrates that match: 1 of 29
```

```
F3: P-1, a b c 8.997 11.065 11.311, angles 97.3 113.2 100.9, from DFT, at this ordering's positions with shared sites taken as one
substrate  face        film plane  cells, film:substrate  area (Å²)  film's strains (%)
MgF2       (1 1 0)     (0 1 -1)                      1:6      118.1  +2.18 -2.97
substrates that match: 1 of 29
```

Those substrates' conventional cells, in Å, as relaxed in r²SCAN+rVV10:
```
Al2O3    R-3c      4.750 4.750 12.962
MgF2     P4_2/mnm  4.595 4.595 3.030
```
